# Thermal expansion and heat capacity: Ba5Mg4Br18, polymorph S1

The nominal charges in Ba5Mg4Br18 are Ba +2, Mg +2 and Br -1.

The phonons here are calculated in the learned interatomic potential that was used for the structure search.

A harmonic crystal doesn't expand. A real one does because its frequencies change with strain, so that straining it can lower the phonons' free energy at the cost of some elastic energy. Two routes are taken. The first expands to first order about the static structure, which gives every direction. The second finds the least of the free energy over several volumes, which also gives the bulk modulus against temperature, but it keeps the static shape of the cell at each volume. Neither includes the change of frequency that the phonons' own amplitudes bring.

## Polymorph S1

The structure (P1, 27 atoms) was taken from DFT and relaxed again in the learned potential, since phonons need a structure at rest in the forces that are used. Its volume went from 31.779 to 31.436 Å³ per atom, a change of −1.1%, and the furthest that an atom moved within the cell was 0.038 Å. The conventional cell is then a = 6.978, b = 8.132 and c = 15.567 Å, with α = 77.8°, β = 79.6° and γ = 89.7°.

The force constants come from moving each of the 27 atoms of the primitive cell by ±0.02 Å along three axes, in a supercell of 1350 atoms whose shortest repeat is 36.8 Å. On a mesh of 12×10×6 wave vectors, which avoids Γ, the frequencies reach 9.24 THz and average 3.40 THz. The lowest is 0.10 THz, so none is imaginary.

The mesh's modes are spread as follows, per atom of the crystal. Each mode is divided among the elements by their shares of its kinetic energy.

| Frequency (THz) | All | Mg | Br | Ba |
| --- | --- | --- | --- | --- |
| 0.00 to 0.31 | 0.0032 | 0.0001 | 0.0021 | 0.0010 |
| 0.31 to 0.62 | 0.0423 | 0.0017 | 0.0269 | 0.0137 |
| 0.62 to 0.92 | 0.1055 | 0.0047 | 0.0665 | 0.0343 |
| 0.92 to 1.23 | 0.1462 | 0.0052 | 0.0922 | 0.0488 |
| 1.23 to 1.54 | 0.1499 | 0.0040 | 0.0931 | 0.0528 |
| 1.54 to 1.85 | 0.1692 | 0.0050 | 0.1053 | 0.0590 |
| 1.85 to 2.16 | 0.2025 | 0.0068 | 0.1416 | 0.0540 |
| 2.16 to 2.46 | 0.2086 | 0.0060 | 0.1592 | 0.0434 |
| 2.46 to 2.77 | 0.2463 | 0.0064 | 0.1951 | 0.0448 |
| 2.77 to 3.08 | 0.2701 | 0.0055 | 0.2224 | 0.0422 |
| 3.08 to 3.39 | 0.2566 | 0.0051 | 0.2109 | 0.0406 |
| 3.39 to 3.70 | 0.1979 | 0.0035 | 0.1640 | 0.0304 |
| 3.70 to 4.01 | 0.2302 | 0.0046 | 0.1885 | 0.0371 |
| 4.01 to 4.31 | 0.1401 | 0.0022 | 0.1139 | 0.0240 |
| 4.31 to 4.62 | 0.1191 | 0.0018 | 0.1040 | 0.0134 |
| 4.62 to 4.93 | 0.0308 | 0.0013 | 0.0268 | 0.0027 |
| 4.93 to 5.24 | 0.0370 | 0.0016 | 0.0281 | 0.0074 |
| 5.24 to 5.55 | 0.0265 | 0.0175 | 0.0084 | 0.0006 |
| 5.55 to 5.85 | 0.0294 | 0.0229 | 0.0059 | 0.0007 |
| 5.85 to 6.16 | 0.0181 | 0.0149 | 0.0028 | 0.0004 |
| 6.16 to 6.47 | 0.0321 | 0.0278 | 0.0037 | 0.0005 |
| 6.47 to 6.78 | 0.0419 | 0.0360 | 0.0050 | 0.0009 |
| 6.78 to 7.09 | 0.0371 | 0.0324 | 0.0042 | 0.0006 |
| 7.09 to 7.39 | 0.0384 | 0.0331 | 0.0049 | 0.0004 |
| 7.39 to 7.70 | 0.0357 | 0.0309 | 0.0042 | 0.0006 |
| 7.70 to 8.01 | 0.0319 | 0.0278 | 0.0037 | 0.0003 |
| 8.01 to 8.32 | 0.0384 | 0.0344 | 0.0037 | 0.0003 |
| 8.32 to 8.63 | 0.0408 | 0.0362 | 0.0043 | 0.0004 |
| 8.63 to 8.93 | 0.0562 | 0.0493 | 0.0065 | 0.0004 |
| 8.93 to 9.24 | 0.0179 | 0.0156 | 0.0021 | 0.0002 |

### Heat capacity and entropy

With x = hν/kT, a mode adds k·x²eˣ/(eˣ − 1)² to the heat capacity, k[x/(eˣ − 1) − ln(1 − e⁻ˣ)] to the entropy, and hν/2 + kT ln(1 − e⁻ˣ) to the free energy. These are averaged over the mesh, and given per atom. The mean square frequency is 15.50 THz², which corresponds to a Debye temperature of (h/k)·√(5⟨ν²⟩/3) = 244 K.

| T (K) | Free energy (meV) | Energy (meV) | Entropy (k) | Cv (k) | Cv (J/(g K)) |
| --- | --- | --- | --- | --- | --- |
| 0 | 21.11 | 21.11 | 0.0000 | 0.0000 | 0.0000 |
| 30 | 20.73 | 21.89 | 0.4494 | 0.8314 | 0.0840 |
| 40 | 20.22 | 22.78 | 0.7422 | 1.2128 | 0.1225 |
| 50 | 19.45 | 23.97 | 1.0480 | 1.5283 | 0.1544 |
| 75 | 16.39 | 27.89 | 1.7787 | 2.0604 | 0.2081 |
| 100 | 11.85 | 32.68 | 2.4169 | 2.3644 | 0.2389 |
| 125 | 6.04 | 37.99 | 2.9659 | 2.5483 | 0.2574 |
| 150 | −0.87 | 43.61 | 3.4416 | 2.6656 | 0.2693 |
| 200 | −17.46 | 55.42 | 4.2289 | 2.7982 | 0.2827 |
| 250 | −37.09 | 67.64 | 4.8614 | 2.8662 | 0.2896 |
| 300 | −59.21 | 80.08 | 5.3877 | 2.9052 | 0.2935 |
| 350 | −83.41 | 92.65 | 5.8375 | 2.9295 | 0.2960 |
| 400 | −109.43 | 105.31 | 6.2298 | 2.9456 | 0.2976 |
| 450 | −137.03 | 118.03 | 6.5774 | 2.9567 | 0.2987 |
| 500 | −166.06 | 130.79 | 6.8894 | 2.9648 | 0.2995 |
| 600 | −227.83 | 156.38 | 7.4310 | 2.9754 | 0.3006 |
| 700 | −293.89 | 182.05 | 7.8901 | 2.9818 | 0.3012 |
| 800 | −363.64 | 207.77 | 8.2886 | 2.9860 | 0.3017 |
| 900 | −436.61 | 233.51 | 8.6405 | 2.9889 | 0.3020 |
| 1000 | −512.45 | 259.28 | 8.9555 | 2.9910 | 0.3022 |

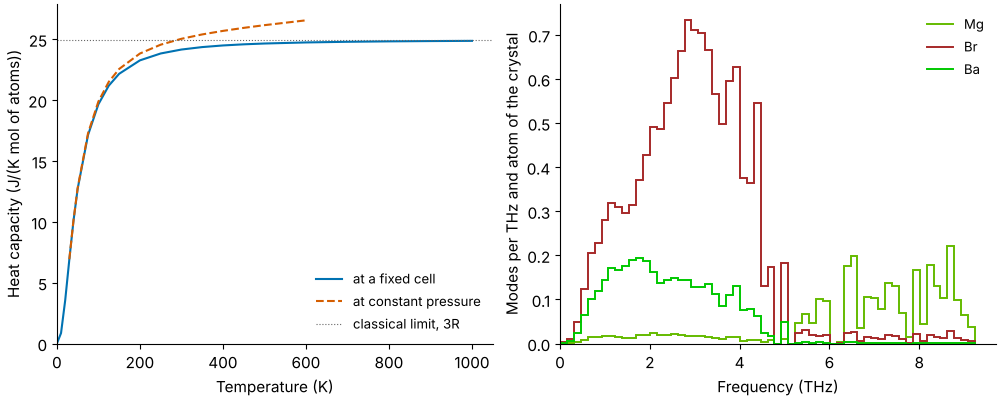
The lattice's heat capacity in S1 (left), and the density of the phonons from which it comes, divided among the elements by their shares of each mode's kinetic energy (right). The curve at constant pressure ends before the strain from warming passes 1.7% in the mean or 3% in one direction.

### Stiffness

The cell was strained by ±0.6% in each of the six Voigt directions, with shears as engineering strains, and its atoms were relaxed each time. x, y and z are the Cartesian axes in which the conventional cell's unit vectors are a = (1.000, 0.000, 0.000), b = (0.006, 1.000, 0.000), c = (0.181, 0.210, 0.961). Stresses are in GPa, and positive in tension.

| Strain | xx | yy | zz | yz | xz | xy | Energy (meV/atom) | Largest shift (Å) |
| --- | --- | --- | --- | --- | --- | --- | --- | --- |
| +xx | 0.179 | 0.089 | 0.099 | 0.014 | 0.001 | −0.013 | 0.107 | 0.022 |
| −xx | −0.194 | −0.097 | −0.106 | −0.012 | −0.001 | 0.010 | 0.113 | 0.017 |
| +yy | 0.091 | 0.161 | 0.109 | 0.026 | 0.011 | 0.003 | 0.095 | 0.027 |
| −yy | −0.096 | −0.165 | −0.114 | −0.027 | −0.012 | −0.004 | 0.099 | 0.027 |
| +zz | 0.100 | 0.109 | 0.224 | 0.031 | −0.017 | 0.001 | 0.132 | 0.020 |
| −zz | −0.105 | −0.115 | −0.235 | −0.032 | 0.017 | −0.001 | 0.137 | 0.020 |
| +yz | 0.012 | 0.024 | 0.030 | 0.073 | 0.002 | 0.005 | 0.043 | 0.023 |
| −yz | −0.013 | −0.025 | −0.032 | −0.073 | −0.002 | −0.005 | 0.042 | 0.023 |
| +xz | 0.000 | 0.010 | −0.019 | 0.003 | 0.072 | 0.006 | 0.045 | 0.011 |
| −xz | −0.002 | −0.012 | 0.016 | −0.003 | −0.072 | −0.006 | 0.043 | 0.011 |
| +xy | −0.012 | 0.003 | 0.000 | 0.005 | 0.006 | 0.064 | 0.041 | 0.014 |
| −xy | 0.010 | −0.004 | −0.001 | −0.006 | −0.006 | −0.066 | 0.042 | 0.011 |

Each column of the stiffness is the difference between two such stresses over 0.012. So C₁₁ = (0.179 − (−0.194))/0.012 = 31.1 GPa. Making the matrix symmetric and giving it the relaxed structure's symmetry changes no entry by more than 0.1 GPa.

| C (GPa) | xx | yy | zz | yz | xz | xy |
| --- | --- | --- | --- | --- | --- | --- |
| xx | 31.1 | 15.5 | 17.1 | 2.1 | 0.2 | −1.9 |
| yy | 15.5 | 27.2 | 18.7 | 4.3 | 1.9 | 0.6 |
| zz | 17.1 | 18.7 | 38.2 | 5.2 | −2.9 | 0.2 |
| yz | 2.1 | 4.3 | 5.2 | 12.2 | 0.4 | 0.8 |
| xz | 0.2 | 1.9 | −2.9 | 0.4 | 12.0 | 1.0 |
| xy | −1.9 | 0.6 | 0.2 | 0.8 | 1.0 | 10.8 |

Its least eigenvalue is 9.1 GPa, so it resists every strain. Its inverse is the compliance S, and one over the sum of S's upper left nine entries is the static bulk modulus under even pressure, 20.3 GPa.

### Grüneisen parameters

The force constants were calculated again in each of the twelve strained cells. A mode with eigenvector e and angular frequency ω then has γᵢ = −⟨e|∂D/∂εᵢ|e⟩/(2ω²) = −∂ln ω/∂εᵢ, where D is the dynamical matrix, and its volume parameter is the mean of γ along x, y and z. The optical modes at Γ are these. Modes within 0.005 THz share their mean. No separate long-range electric term is added to the phonons, so the splitting of longitudinal from transverse optical modes is missing at Γ and rough near it.

| Mode | THz | Mostly | γ xx | γ yy | γ zz | γ volume |
| --- | --- | --- | --- | --- | --- | --- |
| 4 | 0.78 | Br 65% | 0.98 | −2.35 | 0.29 | −0.36 |
| 5 | 0.92 | Br 59% | 5.38 | 2.52 | 5.24 | 4.38 |
| 6 | 1.01 | Br 62% | 6.45 | 3.83 | 2.31 | 4.20 |
| 7 | 1.07 | Br 63% | 6.57 | 3.07 | 4.65 | 4.76 |
| 8 | 1.22 | Br 67% | 1.70 | 1.71 | 2.11 | 1.84 |
| 9 | 1.32 | Br 64% | 2.87 | 1.38 | 1.96 | 2.07 |
| 10 | 1.41 | Br 56% | 1.47 | 2.02 | 1.63 | 1.71 |
| 11 | 1.45 | Br 73% | 1.14 | 1.46 | 2.98 | 1.86 |
| 12 | 1.56 | Br 60% | 1.77 | 1.87 | 1.20 | 1.61 |
| 13 | 1.65 | Br 59% | 0.64 | 1.82 | 1.49 | 1.32 |
| 14 | 1.69 | Br 60% | 0.94 | 2.63 | 1.62 | 1.73 |
| 15 | 1.72 | Br 58% | 0.87 | 0.90 | 1.16 | 0.98 |
| 16 | 1.80 | Br 54% | 0.69 | 0.90 | 1.18 | 0.92 |
| 17 | 1.84 | Br 58% | 1.68 | 2.08 | 1.71 | 1.82 |
| 18 | 1.90 | Br 81% | 1.09 | 1.69 | 1.72 | 1.50 |
| 19 | 1.95 | Br 60% | 1.13 | 1.63 | 1.38 | 1.38 |
| 20 | 2.02 | Br 64% | 0.76 | 1.63 | 2.40 | 1.60 |
| 21 | 2.03 | Br 69% | 1.23 | 1.57 | 1.85 | 1.55 |
| 22 | 2.11 | Br 70% | 0.94 | 0.83 | 1.69 | 1.16 |
| 23 | 2.18 | Br 76% | 1.10 | 1.04 | 1.48 | 1.20 |
| 24 | 2.22 | Br 82% | 0.81 | 1.60 | 2.04 | 1.48 |
| 25 | 2.26 | Br 77% | 1.47 | 1.56 | 1.30 | 1.44 |
| 26 | 2.27 | Br 69% | 1.15 | 1.33 | 1.54 | 1.34 |
| 27 | 2.42 | Br 81% | 1.02 | 1.21 | 1.65 | 1.29 |
| 28 | 2.47 | Br 80% | 1.14 | 1.30 | 1.49 | 1.31 |
| 29 | 2.50 | Br 82% | 0.87 | 1.07 | 1.59 | 1.18 |
| 30 | 2.55 | Br 75% | 1.25 | 1.41 | 1.28 | 1.31 |
| 31 | 2.58 | Br 68% | 0.92 | 1.08 | 1.29 | 1.10 |
| 32 | 2.65 | Br 90% | 1.55 | 1.36 | 1.42 | 1.45 |
| 33 | 2.67 | Br 85% | 1.48 | 1.41 | 1.08 | 1.32 |
| 34 | 2.72 | Br 72% | 1.24 | 1.15 | 1.95 | 1.45 |
| 35 | 2.74 | Br 82% | 0.95 | 0.83 | 0.84 | 0.87 |
| 36 | 2.80 | Br 89% | 1.42 | 1.04 | 1.80 | 1.42 |
| 37 | 2.84 | Br 76% | 1.05 | 0.84 | 1.02 | 0.97 |
| 38 | 2.87 | Br 86% | 1.34 | 1.21 | 1.64 | 1.40 |
| 39 | 2.89 | Br 76% | 1.53 | 1.26 | 1.05 | 1.28 |
| 40 | 2.93 | Br 85% | 1.20 | 1.12 | 1.64 | 1.32 |
| 41 | 2.97 | Br 81% | 1.44 | 1.20 | 1.53 | 1.39 |
| 42 | 3.01 | Br 81% | 1.05 | 0.77 | 1.51 | 1.11 |
| 43 | 3.05 | Br 84% | 1.58 | 1.37 | 1.65 | 1.53 |
| 44 | 3.12 | Br 85% | 1.86 | 1.33 | 1.82 | 1.67 |
| 45 | 3.19 | Br 74% | 1.19 | 1.16 | 1.37 | 1.24 |
| 46 | 3.20 | Br 86% | 1.38 | 1.11 | 1.89 | 1.46 |
| 47 | 3.25 | Br 89% | 1.20 | 1.33 | 1.71 | 1.42 |
| 48 | 3.32 | Br 84% | 1.50 | 1.76 | 1.67 | 1.65 |
| 49 | 3.33 | Br 76% | 1.28 | 0.99 | 1.11 | 1.13 |
| 50 | 3.45 | Br 87% | 0.92 | 1.26 | 0.93 | 1.04 |
| 51 | 3.52 | Br 80% | 1.02 | 1.36 | 0.91 | 1.09 |
| 52 | 3.60 | Br 81% | 1.03 | 1.31 | 1.08 | 1.14 |
| 53 | 3.71 | Br 88% | 1.22 | 1.41 | 1.03 | 1.22 |
| 54 | 3.72 | Br 81% | 1.07 | 1.09 | 1.47 | 1.21 |
| 55 | 3.75 | Br 86% | 1.05 | 1.23 | 0.89 | 1.06 |
| 56 | 3.77 | Br 78% | 0.90 | 0.91 | 1.11 | 0.97 |
| 57 | 3.84 | Br 91% | 1.00 | 1.16 | 1.09 | 1.08 |
| 58 | 3.88 | Br 86% | 1.20 | 0.95 | 1.24 | 1.13 |
| 59 | 3.91 | Br 85% | 1.42 | 1.15 | 1.23 | 1.27 |
| 60 | 3.93 | Br 85% | 0.80 | 0.98 | 1.23 | 1.00 |
| 61 | 4.03 | Br 77% | 0.66 | 1.14 | 1.09 | 0.96 |
| 62 | 4.08 | Br 76% | 1.19 | 1.02 | 1.32 | 1.18 |
| 63 | 4.12 | Br 85% | 1.18 | 1.01 | 1.10 | 1.10 |
| 64 | 4.22 | Br 76% | 1.09 | 1.04 | 1.13 | 1.09 |
| 65 | 4.38 | Br 86% | 1.00 | 0.97 | 1.21 | 1.06 |
| 66 | 4.40 | Br 90% | 0.84 | 0.78 | 0.89 | 0.84 |
| 67 | 4.45 | Br 86% | 0.72 | 1.05 | 1.29 | 1.02 |
| 68 | 4.63 | Br 90% | 0.81 | 0.48 | 0.82 | 0.70 |
| 69 | 5.04 | Br 77% | 1.50 | 0.51 | 1.20 | 1.07 |
| 70 | 5.28 | Mg 66% | −0.36 | 0.41 | 0.25 | 0.10 |
| 71 | 5.82 | Mg 84% | 0.43 | 1.28 | 0.92 | 0.88 |
| 72 | 6.28 | Mg 85% | 1.15 | 0.79 | 0.04 | 0.66 |
| 73 | 6.38 | Mg 87% | 0.85 | 1.71 | 0.33 | 0.96 |
| 74 | 6.78 | Mg 88% | 0.90 | 2.18 | 1.27 | 1.45 |
| 75 | 7.27 | Mg 88% | 0.69 | 0.53 | 0.64 | 0.62 |
| 76 | 7.32 | Mg 88% | 0.79 | 0.46 | 0.40 | 0.55 |
| 77 | 7.86 | Mg 88% | 0.58 | 0.03 | 2.10 | 0.91 |
| 78 | 8.11 | Mg 91% | −0.02 | 0.47 | 0.60 | 0.35 |
| 79 | 8.52 | Mg 88% | 0.37 | 0.43 | 1.37 | 0.72 |
| 80 | 8.63 | Mg 87% | 1.75 | 0.19 | 0.68 | 0.88 |
| 81 | 8.85 | Mg 88% | 0.55 | 0.39 | 1.10 | 0.68 |

Over the whole mesh, with the branches numbered by frequency at each wave vector:

| Branch | Range (THz) | Mean γ | Its standard deviation | Heat capacity at 300 K (k) | Mostly |
| --- | --- | --- | --- | --- | --- |
| 1 | 0.10 to 0.69 | 4.25 | 3.75 | 0.997 | Br 63% |
| 2 | 0.15 to 0.79 | 4.19 | 2.87 | 0.999 | Br 64% |
| 3 | 0.27 to 0.90 | 3.04 | 1.59 | 0.999 | Br 63% |
| 4 | 0.63 to 0.97 | 2.31 | 1.06 | 0.998 | Br 63% |
| 5 | 0.79 to 1.03 | 2.61 | 1.32 | 0.998 | Br 64% |
| 6 | 0.93 to 1.10 | 2.74 | 1.47 | 0.998 | Br 63% |
| 7 | 1.07 to 1.18 | 2.17 | 0.85 | 0.997 | Br 63% |
| 8 | 1.12 to 1.26 | 1.86 | 0.57 | 0.997 | Br 63% |
| 9 | 1.20 to 1.35 | 1.80 | 0.51 | 0.997 | Br 63% |
| 10 | 1.27 to 1.42 | 1.78 | 0.36 | 0.996 | Br 63% |
| 11 | 1.35 to 1.50 | 1.67 | 0.21 | 0.996 | Br 62% |
| 12 | 1.41 to 1.58 | 1.65 | 0.24 | 0.995 | Br 60% |
| 13 | 1.47 to 1.66 | 1.53 | 0.21 | 0.995 | Br 60% |
| 14 | 1.56 to 1.72 | 1.43 | 0.21 | 0.994 | Br 60% |
| 15 | 1.63 to 1.81 | 1.46 | 0.18 | 0.994 | Br 64% |
| 16 | 1.71 to 1.85 | 1.46 | 0.18 | 0.993 | Br 65% |
| 17 | 1.78 to 1.89 | 1.49 | 0.15 | 0.993 | Br 63% |
| 18 | 1.83 to 1.95 | 1.39 | 0.19 | 0.992 | Br 67% |
| 19 | 1.90 to 2.00 | 1.44 | 0.18 | 0.992 | Br 68% |
| 20 | 1.96 to 2.07 | 1.47 | 0.16 | 0.991 | Br 71% |
| 21 | 2.02 to 2.13 | 1.39 | 0.15 | 0.991 | Br 72% |
| 22 | 2.07 to 2.19 | 1.41 | 0.14 | 0.990 | Br 74% |
| 23 | 2.12 to 2.23 | 1.42 | 0.13 | 0.990 | Br 76% |
| 24 | 2.19 to 2.29 | 1.38 | 0.12 | 0.989 | Br 75% |
| 25 | 2.25 to 2.35 | 1.40 | 0.11 | 0.989 | Br 75% |
| 26 | 2.28 to 2.40 | 1.43 | 0.14 | 0.988 | Br 77% |
| 27 | 2.36 to 2.46 | 1.44 | 0.16 | 0.988 | Br 78% |
| 28 | 2.41 to 2.50 | 1.37 | 0.15 | 0.987 | Br 77% |
| 29 | 2.45 to 2.55 | 1.33 | 0.15 | 0.987 | Br 79% |
| 30 | 2.51 to 2.61 | 1.31 | 0.15 | 0.986 | Br 77% |
| 31 | 2.56 to 2.64 | 1.35 | 0.13 | 0.986 | Br 78% |
| 32 | 2.60 to 2.69 | 1.32 | 0.15 | 0.985 | Br 79% |
| 33 | 2.64 to 2.74 | 1.36 | 0.14 | 0.985 | Br 81% |
| 34 | 2.70 to 2.78 | 1.31 | 0.14 | 0.984 | Br 81% |
| 35 | 2.74 to 2.84 | 1.30 | 0.14 | 0.984 | Br 81% |
| 36 | 2.78 to 2.86 | 1.28 | 0.14 | 0.983 | Br 82% |
| 37 | 2.80 to 2.91 | 1.35 | 0.16 | 0.983 | Br 82% |
| 38 | 2.86 to 2.96 | 1.35 | 0.10 | 0.982 | Br 82% |
| 39 | 2.87 to 2.99 | 1.34 | 0.12 | 0.982 | Br 82% |
| 40 | 2.93 to 3.04 | 1.34 | 0.12 | 0.981 | Br 84% |
| 41 | 2.97 to 3.08 | 1.36 | 0.13 | 0.981 | Br 83% |
| 42 | 3.00 to 3.12 | 1.40 | 0.14 | 0.980 | Br 83% |
| 43 | 3.05 to 3.16 | 1.31 | 0.14 | 0.980 | Br 83% |
| 44 | 3.11 to 3.23 | 1.32 | 0.11 | 0.979 | Br 82% |
| 45 | 3.15 to 3.26 | 1.33 | 0.13 | 0.978 | Br 82% |
| 46 | 3.20 to 3.31 | 1.34 | 0.12 | 0.978 | Br 83% |
| 47 | 3.24 to 3.35 | 1.32 | 0.10 | 0.977 | Br 82% |
| 48 | 3.28 to 3.38 | 1.29 | 0.13 | 0.977 | Br 80% |
| 49 | 3.33 to 3.43 | 1.33 | 0.13 | 0.976 | Br 81% |
| 50 | 3.37 to 3.49 | 1.24 | 0.13 | 0.975 | Br 81% |
| 51 | 3.44 to 3.57 | 1.22 | 0.09 | 0.974 | Br 82% |
| 52 | 3.49 to 3.61 | 1.21 | 0.09 | 0.974 | Br 83% |
| 53 | 3.56 to 3.71 | 1.20 | 0.07 | 0.973 | Br 84% |
| 54 | 3.62 to 3.73 | 1.14 | 0.07 | 0.972 | Br 85% |
| 55 | 3.66 to 3.76 | 1.12 | 0.08 | 0.971 | Br 85% |
| 56 | 3.71 to 3.82 | 1.09 | 0.11 | 0.970 | Br 82% |
| 57 | 3.77 to 3.88 | 1.12 | 0.07 | 0.969 | Br 80% |
| 58 | 3.84 to 3.92 | 1.10 | 0.07 | 0.969 | Br 81% |
| 59 | 3.89 to 3.96 | 1.12 | 0.07 | 0.968 | Br 81% |
| 60 | 3.93 to 4.01 | 1.11 | 0.11 | 0.967 | Br 82% |
| 61 | 3.97 to 4.06 | 1.03 | 0.09 | 0.966 | Br 82% |
| 62 | 4.04 to 4.13 | 1.01 | 0.08 | 0.965 | Br 81% |
| 63 | 4.12 to 4.24 | 1.08 | 0.06 | 0.963 | Br 81% |
| 64 | 4.21 to 4.37 | 1.04 | 0.05 | 0.962 | Br 81% |
| 65 | 4.30 to 4.40 | 0.95 | 0.07 | 0.960 | Br 87% |
| 66 | 4.39 to 4.48 | 0.90 | 0.06 | 0.959 | Br 90% |
| 67 | 4.42 to 4.58 | 0.92 | 0.06 | 0.958 | Br 85% |
| 68 | 4.61 to 4.66 | 0.79 | 0.05 | 0.955 | Br 88% |
| 69 | 5.01 to 5.06 | 0.99 | 0.08 | 0.948 | Br 76% |
| 70 | 5.26 to 5.63 | 0.32 | 0.11 | 0.939 | Mg 66% |
| 71 | 5.80 to 5.91 | 0.78 | 0.08 | 0.930 | Mg 83% |
| 72 | 6.29 to 6.53 | 0.82 | 0.26 | 0.917 | Mg 87% |
| 73 | 6.39 to 6.78 | 0.76 | 0.20 | 0.913 | Mg 86% |
| 74 | 6.79 to 7.03 | 1.25 | 0.07 | 0.904 | Mg 87% |
| 75 | 7.18 to 7.35 | 0.66 | 0.05 | 0.895 | Mg 86% |
| 76 | 7.33 to 7.69 | 0.60 | 0.08 | 0.888 | Mg 87% |
| 77 | 7.83 to 8.17 | 0.80 | 0.06 | 0.876 | Mg 87% |
| 78 | 8.12 to 8.38 | 0.47 | 0.07 | 0.867 | Mg 90% |
| 79 | 8.36 to 8.61 | 0.69 | 0.06 | 0.860 | Mg 88% |
| 80 | 8.63 to 8.83 | 0.73 | 0.04 | 0.854 | Mg 88% |
| 81 | 8.75 to 9.24 | 0.72 | 0.06 | 0.845 | Mg 87% |

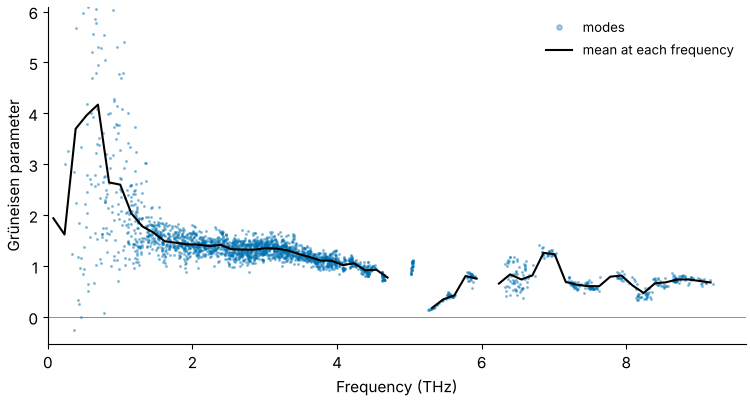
The volume Grüneisen parameters of 2,500 modes of S1 picked at random from the mesh, of which 21 lie outside the plot. A positive one softens as the crystal swells. Modes with a negative one hold 0.1% of the heat capacity at 300 K.

### Expansion to first order

Warming at a fixed cell builds up a thermal pressure, positive in compression, whose slope with temperature is Σ c·γᵢ/V over the modes, where c is a mode's heat capacity. Letting the cell yield turns that into α = S·Σ c·γ/V. At 300 K, Cv = 2.9052 k per atom and V = 31.436 Å³ per atom, so Cv/V = 1.2760 MPa/K.

| Direction | γ, weighted by heat capacity | Thermal pressure's slope (MPa/K) | α (10⁻⁶/K) |
| --- | --- | --- | --- |
| xx | 1.469 | 1.874 | 40.60 |
| yy | 1.231 | 1.571 | 21.15 |
| zz | 1.448 | 1.848 | 21.78 |
| yz | 0.114 | 0.145 | −13.97 |
| xz | 0.024 | 0.030 | 1.83 |
| xy | 0.201 | 0.256 | 30.12 |

The first three add up to a volume coefficient of 83.5×10⁻⁶/K, and the shears are engineering strains. The tensor's principal values are 9.4, 25.1, 49.0×10⁻⁶/K. Zero-point motion alone swells the static cell by 0.55% in volume. The heat capacity at constant pressure adds T·V·α·C·α, which is 0.1061 k per atom at 300 K.

| T (K) | γ = αBV/Cv | α along a (10⁻⁶/K) | along b | along c | α volume | Volume over the static one (%) | Cp (J/(K mol of atoms)) |
| --- | --- | --- | --- | --- | --- | --- | --- |
| 30 | 1.878 | 24.50 | 2.35 | 6.95 | 33.79 | 0.592 | 6.932 |
| 40 | 1.697 | 28.40 | 6.02 | 9.97 | 44.54 | 0.631 | 10.123 |
| 50 | 1.598 | 31.20 | 9.15 | 12.24 | 52.85 | 0.680 | 12.772 |
| 75 | 1.476 | 35.30 | 14.37 | 15.70 | 65.81 | 0.830 | 17.274 |
| 100 | 1.418 | 37.35 | 17.15 | 17.57 | 72.59 | 1.004 | 19.886 |
| 125 | 1.386 | 38.50 | 18.70 | 18.71 | 76.46 | 1.191 | 21.500 |
| 150 | 1.367 | 39.21 | 19.62 | 19.45 | 78.85 | 1.385 | 22.559 |
| 200 | 1.345 | 39.98 | 20.60 | 20.30 | 81.47 | 1.787 | 23.827 |
| 250 | 1.334 | 40.37 | 21.07 | 20.74 | 82.78 | 2.198 | 24.554 |
| 300 | 1.328 | 40.60 | 21.33 | 21.00 | 83.52 | 2.614 | 25.037 |
| 350 | 1.324 | 40.73 | 21.48 | 21.16 | 83.98 | 3.032 | 25.397 |
| 400 | 1.322 | 40.82 | 21.59 | 21.27 | 84.28 | 3.453 | 25.687 |
| 450 | 1.320 | 40.89 | 21.66 | 21.35 | 84.49 | 3.875 | 25.935 |
| 500 | 1.319 | 40.93 | 21.71 | 21.40 | 84.64 | 4.298 | 26.158 |
| 600 | 1.317 | 40.99 | 21.78 | 21.47 | 84.84 | 5.146 | 26.555 |

Under 30 K the mesh is too coarse for the few modes that count. By 700 K the strain from warming has passed 1.7% in the mean or 3% in one direction, and a theory of first order gives no value.

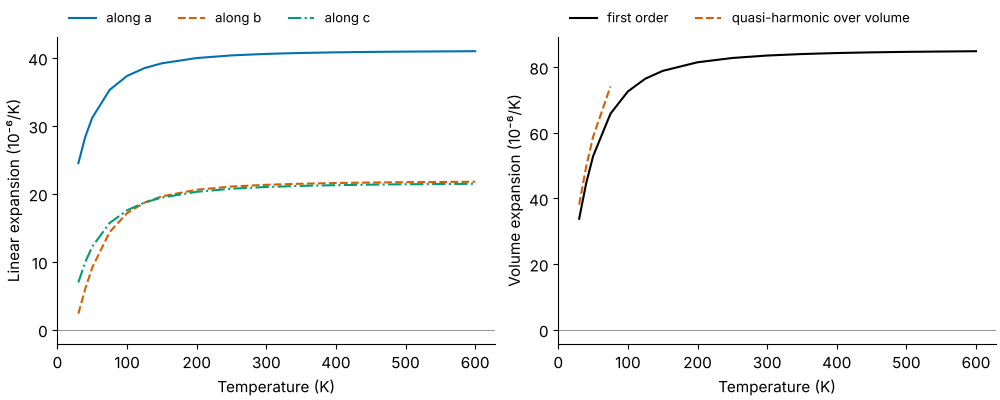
The coefficients of thermal expansion of S1, along the conventional cell's axes to first order (left) and of its volume (right). The first-order curves end before the strain from warming passes 1.7% in the mean or 3% in one direction. The quasi-harmonic curve ends where its least free energy leaves the volumes in the fit, or at 1,000 K.

### The quasi-harmonic approximation over volume

At each of these volumes the cell's shape and the atoms were relaxed in the static potential, and the phonons were calculated again. Energies are in meV per atom, the static one being measured from the static minimum.

| Change (%) | Volume (Å³/atom) | Static energy | Static pressure (GPa) | Lowest mode (THz) | Mean (THz) | Phonons' free energy at 0 K | 300 K | 600 K | 900 K | In the fit |
| --- | --- | --- | --- | --- | --- | --- | --- | --- | --- | --- |
| −3.5 | 30.336 | 2.63 | 0.790 | 0.10 | 3.531 | 21.91 | −55.75 | −221.03 | −426.45 | yes |
| −2.0 | 30.807 | 0.84 | 0.434 | 0.09 | 3.476 | 21.56 | −57.16 | −223.80 | −430.59 | yes |
| −1.0 | 31.122 | 0.20 | 0.212 | 0.10 | 3.440 | 21.34 | −58.09 | −225.62 | −433.31 | yes |
| 0.0 | 31.436 | 0.00 | 0.000 | 0.09 | 3.403 | 21.11 | −59.20 | −227.83 | −436.61 | yes |
| 1.0 | 31.750 | 0.19 | −0.197 | 0.09 | 3.370 | 20.90 | −60.21 | −229.81 | −439.57 | yes |
| 2.0 | 32.065 | 0.75 | −0.367 | 0.36i | 3.337 | 20.71 | −60.71 | −230.41 | −440.15 | no |
| 3.5 | 32.536 | 2.16 | −0.592 | 0.09 | 3.310 | 20.53 | −61.73 | −232.79 | −444.02 | no |
| 5.0 | 33.008 | 4.23 | −0.810 | 0.08 | 3.265 | 20.26 | −63.13 | −235.55 | −448.15 | no |
| 7.0 | 33.637 | 7.93 | −1.073 | 0.08 | 3.218 | 19.96 | −64.20 | −237.65 | −451.29 | no |
| 9.5 | 34.423 | 13.92 | −1.362 | 0.08 | 3.155 | 19.57 | −66.01 | −241.20 | −456.60 | no |

Modes that are imaginary or under 0.1 THz are left out of the sums, and take their entropy with them. So the fit uses the longest run of volumes round the static one in which a real lowest mode keeps a third of its frequency, the share that is left out changes by under 0.05%, the cell relaxed, and the results lie on smooth curves.

The static energy is fitted by a third-order Birch–Murnaghan curve, which gives the calculated pressures within 0.01 GPa, and the phonons' free energy by a parabola, which misses it at 300 K by at most 0.047 meV per atom. Their sum F is least at the equilibrium volume. There B = V·∂²F/∂V², α = (∂s/∂V)/B with s the entropy, and Cp = Cv + T·V·B·α².

| T (K) | Volume (Å³/atom) | B (GPa) | α volume (10⁻⁶/K) | The same to first order | Cp (J/(K mol of atoms)) |
| --- | --- | --- | --- | --- | --- |
| 0 | 31.6094 | 20.2 | 0.0 | 0.0 | 0.000 |
| 50 | 31.6568 | 19.7 | 58.7 | 52.8 | 12.863 |
| 75 | 31.7102 | 19.3 | 74.1 | 65.8 | 17.369 |

By 100 K the least free energy has left the volumes in the fit, and no value is given.

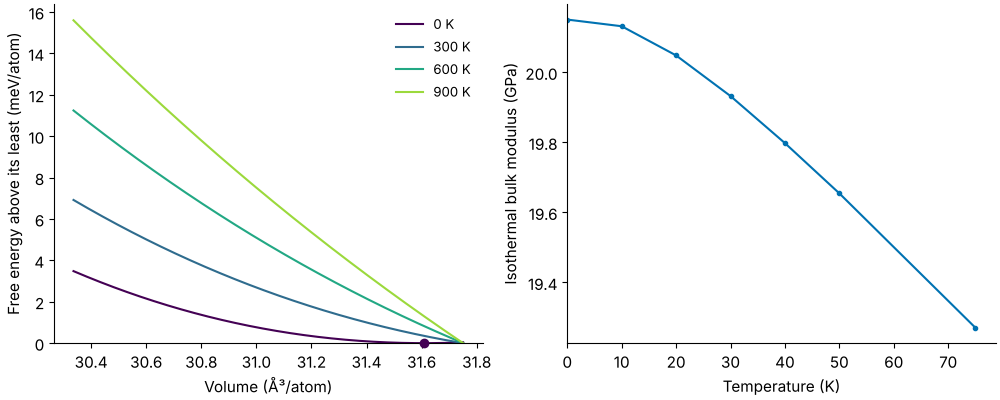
The fitted quasi-harmonic free energy of S1 against volume, each curve measured from its own lowest value, with a dot on each minimum that lies inside the range (left). The bulk modulus is the curvature at the minimum (right).

### Error bars

The first-order calculation was repeated with a supercell of 567 atoms, a mesh of 8×8×4 and strains of ±1.0%. Its lowest mode is 0.17 THz. At 300 K the two runs give the following.

| Run | α along a (10⁻⁶/K) | along b | along c | α volume | γ = αBV/Cv | Static B (GPa) | Cp (J/(K mol of atoms)) | Entropy (J/(K mol of atoms)) |
| --- | --- | --- | --- | --- | --- | --- | --- | --- |
| Main | 40.60 | 21.33 | 21.00 | 83.52 | 1.33 | 20.29 | 25.04 | 44.80 |
| Repeated | 37.86 | 25.18 | 22.00 | 85.05 | 1.36 | 20.36 | 25.07 | 44.82 |

The potential was tested against r²SCAN+rVV10 in a cell of 27 atoms of S1, at rest and with every atom moved at random by about 0.06 Å along each axis, one way and then the opposite way. The part of the forces that changes sign is harmonic, and the part that keeps its sign is anharmonic.

| Part | DFT's rms force (eV/Å) | The potential's over DFT's, by least squares | Rms miss |
| --- | --- | --- | --- |
| Harmonic | 0.1996 | 0.98 | 3% |
| Anharmonic | 0.0279 | 1.01 | 3% |

Scaling each set of constants to match DFT gives a further row. The expansion goes as the cubic constants over the square of the harmonic ones, γ as their plain ratio, B as the harmonic ones, and the entropy as −1.5R times their logarithm.

| Value | Source | Arithmetic | Change |
| --- | --- | --- | --- |
| Volume expansion, first order (10⁻⁶/K) | supercell, mesh and strain | 85.05 − 83.52 | 1.53 |
| Volume expansion, first order (10⁻⁶/K) | the potential against DFT | 83.52 × (0.98²/1.01 − 1) | −4.10 |
| Grüneisen parameter, αBV/Cv | supercell, mesh and strain | 1.36 − 1.33 | 0.03 |
| Grüneisen parameter, αBV/Cv | the potential against DFT | 1.33 × (0.98/1.01 − 1) | −0.04 |
| Cp (J/(K mol of atoms)) | supercell, mesh and strain | 25.07 − 25.04 | 0.03 |
| Cp (J/(K mol of atoms)) | the expansion's bar | 2 × 4.38/83.52 × 0.88, which is Cp − Cv | 0.09 |
| Vibrational entropy (J/(K mol of atoms)) | supercell, mesh and strain | 44.82 − 44.80 | 0.02 |
| Vibrational entropy (J/(K mol of atoms)) | the potential against DFT | 1.5R × ln 0.98 | −0.25 |
| Static bulk modulus (GPa) | supercell, mesh and strain | 20.36 − 20.29 | 0.07 |
| Static bulk modulus (GPa) | the potential against DFT | 20.29 × (1/0.98 − 1) | 0.41 |

A value's bar is the root of the sum of the squares of its changes, and at least one in the last place that is printed.

## The polymorph's values

| At 300 K | Value | Error bar | The bar covers |
| --- | --- | --- | --- |
| Volume expansion, first order (10⁻⁶/K) | 83.5 | ±4.4 | supercell, mesh and strain; the potential against DFT |
| Grüneisen parameter, αBV/Cv | 1.33 | ±0.05 | supercell, mesh and strain; the potential against DFT |
| Cp (J/(K mol of atoms)) | 25.04 | ±0.09 | supercell, mesh and strain; the expansion's bar |
| Vibrational entropy (J/(K mol of atoms)) | 44.80 | ±0.25 | supercell, mesh and strain; the potential against DFT |
| Static bulk modulus (GPa) | 20.3 | ±0.4 | supercell, mesh and strain; the potential against DFT |
| Cp (J/(g K)) | 0.304 | ±0.001 | supercell, mesh and strain; the expansion's bar |
| Debye temperature of the hot limit, from the mean square frequency (K) | 244 | not calculated | nothing |

The linear expansion of S1 at 300 K, to first order and in 10⁻⁶/K, is:

| Run | Along a | Along b | Along c | Least principal value | Middle | Greatest |
| --- | --- | --- | --- | --- | --- | --- |
| Main | 40.6 | 21.3 | 21.0 | 9.4 | 25.1 | 49.0 |
| Repeated with other settings | 37.9 | 25.2 | 22.0 | 11.8 | 24.5 | 48.8 |

As a test, six supercells were drawn from the harmonic phonons' own distribution of displacements, with zero-point motion. This is the rms force that the harmonic constants miss in them, as a share of the whole, at the first of 100, 300 and 600 K where it passes 40%. The test's supercell is smaller than the phonons', and has harmonic constants of its own. A large share need not shift an element's mean frequency much.

| T (K) | All atoms of S1 | Mg | Br | Ba |
| --- | --- | --- | --- | --- |
| 300 | 46% | 54% | 44% | 35% |

No bar covers anharmonicity beyond the quasi-harmonic level or the functional's error. The test against DFT enters only as overall ratios of the forces in a fixed cell, and strains nothing, so the potential's error can be far over these bars, most of all in the bulk modulus. For S1 the route over volume gave too little to compare with, so the expansion's bar lacks the two theories' difference, which may be its largest part. In S1 46% of the rms force at 300 K isn't harmonic, so its values at that temperature and above are rough. No separate long-range electric term is added to the phonons, so the splitting of longitudinal from transverse optical modes is missing at Γ and rough near it. Values above room temperature assume that the phase survives.
